# Permittivity and Born charges: LiAgH2O2, polymorph S2

The nominal charges in LiAgH2O2 are Li +1, Ag +1, H +1 and O -2.

## The electrons' response

A steady field polarises the electrons while the nuclei stay where they are. Density-functional perturbation theory gives that response, local fields included, here in r²SCAN in our DFT code, starting from a mesh of 5×4×4 k-points. The cell is the one that was relaxed for the vibrations, in r²SCAN+rVV10, and the axes are its Cartesian ones. The gap in this run is 2.01 eV.

It printed the following, with the sites numbered from 0 in the order H1, H2, H3, H4, H5, H6, H7, H8, Li1, Li2, Li3, Li4, O1, O2, O3, O4, O5, O6, O7, O8, Ag1, Ag2, Ag3, Ag4.

```
  ε∞ (high-frequency dielectric tensor):
        3.574768     0.000000    -0.144074
        0.000000     4.387066    -0.000000
       -0.144074    -0.000000     4.111169
  Born effective charges Z* (e; rows j = field, columns β = displacement):
    site 0:
         0.38377    0.01926   -0.06635
         0.01591    0.36442   -0.13008
         0.02154   -0.11807    0.61213
    site 1:
         0.38377   -0.01926   -0.06635
        -0.01591    0.36442    0.13008
         0.02154    0.11807    0.61213
    site 2:
         0.38377    0.01926   -0.06635
         0.01591    0.36442   -0.13008
         0.02154   -0.11807    0.61213
    site 3:
         0.38377   -0.01926   -0.06635
        -0.01591    0.36442    0.13008
         0.02154    0.11807    0.61213
    site 4:
         0.31538    0.10863   -0.00693
        -0.07256    0.97529   -0.05217
         0.01501   -0.02713    0.35754
    site 5:
         0.31538   -0.10863   -0.00693
         0.07256    0.97529    0.05217
         0.01501    0.02713    0.35754
    site 6:
         0.31538   -0.10863   -0.00693
         0.07256    0.97529    0.05217
         0.01501    0.02713    0.35754
    site 7:
         0.31538    0.10863   -0.00693
        -0.07256    0.97529   -0.05217
         0.01501   -0.02713    0.35754
    site 8:
         1.27764   -0.00770    0.14266
         0.01995    1.04152   -0.04004
         0.14398   -0.01884    1.04102
    site 9:
         1.27764    0.00770    0.14266
        -0.01995    1.04152    0.04004
         0.14398    0.01884    1.04102
    site 10:
         1.27764    0.00770    0.14266
        -0.01995    1.04152    0.04004
         0.14398    0.01884    1.04102
    site 11:
         1.27764   -0.00770    0.14266
         0.01995    1.04152   -0.04004
         0.14398   -0.01884    1.04102
    site 12:
        -1.58087   -0.04365   -0.01097
         0.06812   -1.69939    0.01944
        -0.14050   -0.04910   -1.46569
    site 13:
        -1.58087    0.04365   -0.01097
        -0.06812   -1.69939   -0.01944
        -0.14050    0.04910   -1.46569
    site 14:
        -1.70286    0.06413   -0.10844
         0.04545   -1.48541   -0.02817
        -0.18892   -0.00574   -1.29069
    site 15:
        -1.70286   -0.06413   -0.10844
        -0.04545   -1.48541    0.02817
        -0.18892    0.00574   -1.29069
    site 16:
        -1.58087    0.04365   -0.01097
        -0.06812   -1.69939   -0.01944
        -0.14050    0.04910   -1.46569
    site 17:
        -1.58087   -0.04365   -0.01097
         0.06812   -1.69939    0.01944
        -0.14050   -0.04910   -1.46569
    site 18:
        -1.70286    0.06413   -0.10844
         0.04545   -1.48541   -0.02817
        -0.18892   -0.00574   -1.29069
    site 19:
        -1.70286   -0.06413   -0.10844
        -0.04545   -1.48541    0.02817
        -0.18892    0.00574   -1.29069
    site 20:
         1.30694   -0.06144    0.05003
        -0.10227    0.80357   -0.02195
         0.14888   -0.01640    0.74570
    site 21:
         1.30694    0.06144    0.05003
         0.10227    0.80357    0.02195
         0.14888    0.01640    0.74570
    site 22:
         1.30694    0.06144    0.05003
         0.10227    0.80357    0.02195
         0.14888    0.01640    0.74570
    site 23:
         1.30694   -0.06144    0.05003
        -0.10227    0.80357   -0.02195
         0.14888   -0.01640    0.74570
  Z* charge neutrality: 1.098e-2 e pre-enforcement
  solved inside a basis spanned on kpoints, on 6×6×6 k-points, taken by the longest dipole's decay: ε∞ is read to err by 1.5e-2, Z* by 1.1e-1 e
```

From the change between its meshes, our DFT code puts the error of ε∞ at 0.015 and that of the charges at 0.11 e.

The principal values of the electronic permittivity ε∞ are 3.539, 4.147 and 4.387, with a mean of 4.024. Their square roots, 1.881, 2.037 and 2.095, are the refractive indices well below the gap and above the vibrations.

## Born charges

A Born charge Z*(αβ) is the dipole along α that appears for each Å that the atom moves along β, which is also the force along β in a field along α. The charges have to sum to zero over the cell. Our DFT code's raw ones missed that by 0.011 e, which it took off itself. The printed tensors come to the following in e, for one atom of each site:

| Site | Atoms | Mean | Principal values of the symmetric part |
| --- | --- | --- | --- |
| H1 | 4 | 0.453 | 0.31 0.38 0.67 |
| H5 | 4 | 0.549 | 0.31 0.36 0.98 |
| Li1 | 4 | 1.120 | 0.96 1.05 1.35 |
| O1 | 4 | -1.582 | -1.70 -1.62 -1.43 |
| O3 | 4 | -1.493 | -1.76 -1.48 -1.24 |
| Ag1 | 4 | 0.952 | 0.73 0.79 1.34 |

The mean Born charges are +0.50 on H (nominally +1), +1.12 on Li (nominally +1), -1.54 on O (nominally -2) and +0.95 on Ag (nominally +1). A Born charge differs from the ion's own charge because electrons shift along the bonds as their lengths change. The nominal charges are only those assumed for the formula, and needn't be the ions' own.

## The lattice's part

In a slow field the ions move too, along the modes that were calculated for the vibrations at Γ. A mode with the mass-weighted eigenvector e has the dipole p(α) = Σ Z*(αβ) e(β)/√m, summed over the atoms, and adds 4π(e²/4πε₀) p(α) p(β)/(V ω²) to the permittivity, where e²/4πε₀ = 14.400 eV Å.

For the mode that adds most, at 479 cm⁻¹ (Bu), |p|² is 1.81932 e²/amu, ω² is 0.84268 eV/Å²/amu and V is 220.66 Å³. So it adds 4π × 14.400 × 1.81932/(220.66 × 0.84268) = 1.770 to the trace, or 0.590 to the mean. All the real modes that carry a dipole follow.

| cm⁻¹ | Symmetry | Dipole p (e/√amu) | Δε xx | yy | zz | yz | xz | xy | Mean |
| --- | --- | --- | --- | --- | --- | --- | --- | --- | --- |
| 52.5 | Au | 0.0000 -0.0206 0.0000 | 0.000 | 0.034 | 0.000 | 0.000 | 0.000 | 0.000 | 0.011 |
| 78.4 | Au | 0.0000 0.0191 0.0000 | 0.000 | 0.013 | 0.000 | 0.000 | 0.000 | 0.000 | 0.004 |
| 113.2 | Bu | 0.0264 0.0000 -0.2414 | 0.012 | 0.000 | 1.014 | 0.000 | -0.111 | 0.000 | 0.342 |
| 119.6 | Bu | -0.0054 0.0000 -0.0566 | 0.000 | 0.000 | 0.050 | 0.000 | 0.005 | 0.000 | 0.017 |
| 125.8 | Au | 0.0000 0.2543 0.0000 | 0.000 | 0.912 | 0.000 | 0.000 | 0.000 | 0.000 | 0.304 |
| 141.9 | Bu | 0.1294 0.0000 0.0342 | 0.185 | 0.000 | 0.013 | 0.000 | 0.049 | 0.000 | 0.066 |
| 192.1 | Au | 0.0000 -0.1823 0.0000 | 0.000 | 0.201 | 0.000 | 0.000 | 0.000 | 0.000 | 0.067 |
| 225.5 | Bu | -0.1306 0.0000 -0.2237 | 0.075 | 0.000 | 0.219 | 0.000 | 0.128 | 0.000 | 0.098 |
| 242.8 | Au | 0.0000 -0.0021 0.0000 | 0.000 | 0.000 | 0.000 | 0.000 | 0.000 | 0.000 | 0.000 |
| 317.3 | Au | 0.0000 0.4507 0.0000 | 0.000 | 0.450 | 0.000 | 0.000 | 0.000 | 0.000 | 0.150 |
| 340.3 | Bu | -0.0483 0.0000 -0.0793 | 0.004 | 0.000 | 0.012 | 0.000 | 0.007 | 0.000 | 0.006 |
| 388.6 | Au | 0.0000 0.0100 0.0000 | 0.000 | 0.000 | 0.000 | 0.000 | 0.000 | 0.000 | 0.000 |
| 395.4 | Bu | 0.2093 0.0000 -0.2714 | 0.063 | 0.000 | 0.105 | 0.000 | -0.081 | 0.000 | 0.056 |
| 407.1 | Bu | -0.0942 0.0000 0.3780 | 0.012 | 0.000 | 0.192 | 0.000 | -0.048 | 0.000 | 0.068 |
| 422.1 | Au | 0.0000 -0.0204 0.0000 | 0.000 | 0.001 | 0.000 | 0.000 | 0.000 | 0.000 | 0.000 |
| 428.4 | Bu | -0.0122 0.0000 -0.3405 | 0.000 | 0.000 | 0.141 | 0.000 | 0.005 | 0.000 | 0.047 |
| 461.0 | Au | 0.0000 -0.8882 0.0000 | 0.000 | 0.828 | 0.000 | 0.000 | 0.000 | 0.000 | 0.276 |
| 468.9 | Au | 0.0000 0.0950 0.0000 | 0.000 | 0.009 | 0.000 | 0.000 | 0.000 | 0.000 | 0.003 |
| 478.7 | Bu | 1.3459 0.0000 0.0892 | 1.763 | 0.000 | 0.008 | 0.000 | 0.117 | 0.000 | 0.590 |
| 514.4 | Bu | -0.3286 0.0000 -0.9149 | 0.091 | 0.000 | 0.706 | 0.000 | 0.253 | 0.000 | 0.265 |
| 545.7 | Au | 0.0000 0.3722 0.0000 | 0.000 | 0.104 | 0.000 | 0.000 | 0.000 | 0.000 | 0.035 |
| 676.4 | Au | 0.0000 0.6207 0.0000 | 0.000 | 0.188 | 0.000 | 0.000 | 0.000 | 0.000 | 0.063 |
| 711.2 | Bu | 0.0424 0.0000 0.0899 | 0.001 | 0.000 | 0.004 | 0.000 | 0.002 | 0.000 | 0.001 |
| 908.1 | Bu | -0.3378 0.0000 0.4621 | 0.031 | 0.000 | 0.058 | 0.000 | -0.042 | 0.000 | 0.030 |
| 919.8 | Bu | 0.7110 0.0000 0.7827 | 0.133 | 0.000 | 0.161 | 0.000 | 0.147 | 0.000 | 0.098 |
| 944.4 | Au | 0.0000 0.0024 0.0000 | 0.000 | 0.000 | 0.000 | 0.000 | 0.000 | 0.000 | 0.000 |
| 964.1 | Au | 0.0000 0.0356 0.0000 | 0.000 | 0.000 | 0.000 | 0.000 | 0.000 | 0.000 | 0.000 |
| 1023.5 | Au | 0.0000 -0.6047 0.0000 | 0.000 | 0.078 | 0.000 | 0.000 | 0.000 | 0.000 | 0.026 |
| 1032.3 | Bu | 0.7034 0.0000 -0.0006 | 0.104 | 0.000 | 0.000 | 0.000 | 0.000 | 0.000 | 0.035 |
| 3385.3 | Bu | 0.4013 0.0000 -0.2283 | 0.003 | 0.000 | 0.001 | 0.000 | -0.002 | 0.000 | 0.001 |
| 3386.7 | Au | 0.0000 -2.0275 0.0000 | 0.000 | 0.080 | 0.000 | 0.000 | 0.000 | 0.000 | 0.027 |
| 3636.4 | Bu | -0.3597 0.0000 1.2242 | 0.002 | 0.000 | 0.025 | 0.000 | -0.007 | 0.000 | 0.009 |
| 3639.7 | Au | 0.0000 0.4752 0.0000 | 0.000 | 0.004 | 0.000 | 0.000 | 0.000 | 0.000 | 0.001 |

With ε∞, the static permittivity is:

```
6.054  0.000  0.277
0.000  7.288  0.000
0.277  0.000  6.820
```

Its principal values are 5.96, 6.91 and 7.29, with a mean of 6.72, of which the lattice gives 40%. It is the value at fixed cell shape, harmonic and at 0 K.

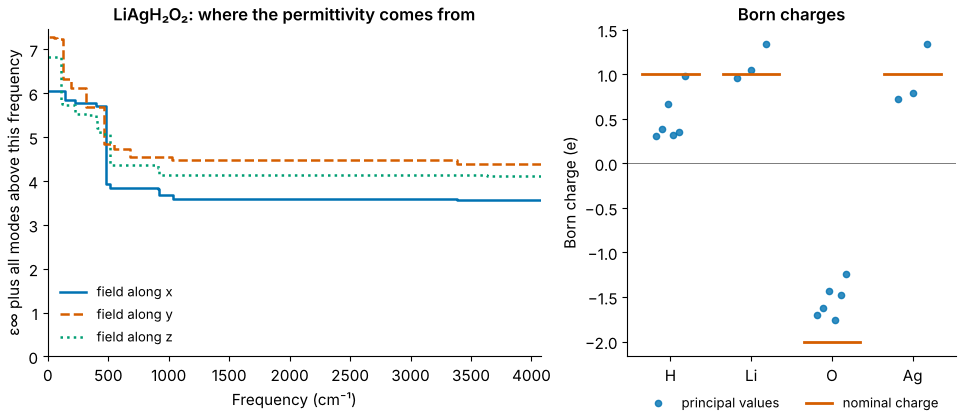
Left: the diagonal entries of the permittivity of polymorph S2 of LiAgH2O2, as ε∞ plus what each real polar mode adds, summed from the highest mode down, so that they reach the static values at zero frequency. Right: the three principal values of the Born charge of each site, by element.

## Longitudinal modes

A long longitudinal wave of polarisation carries its own field, which stiffens it. For a wave along the unit vector q, the dynamical matrix gains 4π(e²/4πε₀) (q·p)(q·p)′/(V q·ε∞·q) between any two polar modes. The table has the polar modes' frequencies in cm⁻¹, in order, without that field and for waves along each axis. A row needn't be one mode throughout, since the field mixes them.

| No field | q along x | q along y | q along z |
| --- | --- | --- | --- |
| 52.5 | 52.5 | 52.6 | 52.5 |
| 78.4 | 78.4 | 78.5 | 78.4 |
| 113.2 | 113.3 | 113.2 | 118.8 |
| 119.6 | 119.6 | 119.6 | 123.6 |
| 125.8 | 125.8 | 134.0 | 125.8 |
| 141.9 | 144.1 | 141.9 | 142.1 |
| 192.1 | 192.1 | 195.3 | 192.1 |
| 225.5 | 226.8 | 225.5 | 229.9 |
| 242.8 | 242.8 | 242.8 | 242.8 |
| 317.3 | 317.3 | 328.3 | 317.3 |
| 340.3 | 340.4 | 340.3 | 340.6 |
| 388.6 | 388.6 | 388.6 | 388.6 |
| 395.4 | 396.6 | 395.4 | 397.3 |
| 407.1 | 407.4 | 407.1 | 412.7 |
| 422.1 | 422.1 | 422.1 | 422.1 |
| 428.4 | 428.4 | 428.4 | 434.6 |
| 461.0 | 461.0 | 468.8 | 461.0 |
| 468.9 | 468.9 | 478.7 | 468.9 |
| 478.7 | 511.6 | 497.0 | 478.9 |
| 514.4 | 545.7 | 514.4 | 545.7 |
| 545.7 | 584.1 | 555.0 | 559.4 |
| 676.4 | 676.4 | 693.8 | 676.4 |
| 711.2 | 711.3 | 711.2 | 711.5 |
| 908.1 | 909.6 | 908.1 | 910.3 |
| 919.8 | 939.6 | 919.8 | 944.3 |
| 944.4 | 944.4 | 944.4 | 944.4 |
| 964.1 | 964.1 | 964.1 | 964.1 |
| 1023.5 | 1023.5 | 1032.3 | 1023.5 |
| 1032.3 | 1053.1 | 1033.4 | 1032.3 |
| 3385.3 | 3386.7 | 3385.3 | 3385.7 |
| 3386.7 | 3386.8 | 3417.4 | 3386.7 |
| 3636.4 | 3637.5 | 3636.4 | 3639.7 |
| 3639.7 | 3639.7 | 3641.5 | 3647.7 |

The Lyddane–Sachs–Teller relation checks the bookkeeping: the product of the squared frequencies with the field, over that without it, has to equal ε(0)/ε∞ along q. Along x the product is 1.694, and 6.054/3.575 = 1.694. Along y the product is 1.661, and 7.288/4.387 = 1.661. Along z the product is 1.659, and 6.820/4.111 = 1.659.

Over all directions the highest polar vibration reaches 3649 cm⁻¹, against 3640 without the field.

## Error bars

The response was calculated again on the same structure in HSE06, from a mesh of 3×3×2, to see how much rests on the functional. That run printed:

```
  ε∞ (high-frequency dielectric tensor):
        3.310123     0.000000    -0.102183
        0.000000     4.006503    -0.000000
       -0.102183    -0.000000     3.763412
  Born effective charges Z* (e; rows j = field, columns β = displacement):
    site 0:
         0.38047    0.01765   -0.06487
         0.01404    0.36665   -0.12257
         0.01794   -0.11442    0.60543
    site 1:
         0.38047   -0.01765   -0.06487
        -0.01404    0.36665    0.12257
         0.01794    0.11442    0.60543
    site 2:
         0.38047    0.01765   -0.06487
         0.01404    0.36665   -0.12257
         0.01794   -0.11442    0.60543
    site 3:
         0.38047   -0.01765   -0.06487
        -0.01404    0.36665    0.12257
         0.01794    0.11442    0.60543
    site 4:
         0.31768    0.10495   -0.01008
        -0.06689    0.95994   -0.04753
         0.01063   -0.02370    0.35802
    site 5:
         0.31768   -0.10495   -0.01008
         0.06689    0.95994    0.04753
         0.01063    0.02370    0.35802
    site 6:
         0.31768   -0.10495   -0.01008
         0.06689    0.95994    0.04753
         0.01063    0.02370    0.35802
    site 7:
         0.31768    0.10495   -0.01008
        -0.06689    0.95994   -0.04753
         0.01063   -0.02370    0.35802
    site 8:
         1.26271   -0.00860    0.13139
         0.01805    1.04943   -0.04349
         0.13568   -0.02184    1.04854
    site 9:
         1.26271    0.00860    0.13139
        -0.01805    1.04943    0.04349
         0.13568    0.02184    1.04854
    site 10:
         1.26271    0.00860    0.13139
        -0.01805    1.04943    0.04349
         0.13568    0.02184    1.04854
    site 11:
         1.26271   -0.00860    0.13139
         0.01805    1.04943   -0.04349
         0.13568   -0.02184    1.04854
    site 12:
        -1.56868   -0.03134   -0.00251
         0.07066   -1.68588    0.01955
        -0.12237   -0.04469   -1.47355
    site 13:
        -1.56868    0.03134   -0.00251
        -0.07066   -1.68588   -0.01955
        -0.12237    0.04469   -1.47355
    site 14:
        -1.69379    0.06237   -0.11328
         0.04078   -1.49332   -0.01525
        -0.18603    0.00228   -1.28861
    site 15:
        -1.69379   -0.06237   -0.11328
        -0.04078   -1.49332    0.01525
        -0.18603   -0.00228   -1.28861
    site 16:
        -1.56868    0.03134   -0.00251
        -0.07066   -1.68588   -0.01955
        -0.12237    0.04469   -1.47355
    site 17:
        -1.56868   -0.03134   -0.00251
         0.07066   -1.68588    0.01955
        -0.12237   -0.04469   -1.47355
    site 18:
        -1.69379    0.06237   -0.11328
         0.04078   -1.49332   -0.01525
        -0.18603    0.00228   -1.28861
    site 19:
        -1.69379   -0.06237   -0.11328
        -0.04078   -1.49332    0.01525
        -0.18603   -0.00228   -1.28861
    site 20:
         1.30161   -0.05864    0.05935
        -0.09210    0.80317   -0.02057
         0.14415   -0.01492    0.75017
    site 21:
         1.30161    0.05864    0.05935
         0.09210    0.80317    0.02057
         0.14415    0.01492    0.75017
    site 22:
         1.30161    0.05864    0.05935
         0.09210    0.80317    0.02057
         0.14415    0.01492    0.75017
    site 23:
         1.30161   -0.05864    0.05935
        -0.09210    0.80317   -0.02057
         0.14415   -0.01492    0.75017
  Z* charge neutrality: 2.970e-5 e pre-enforcement
```

Its mean ε∞ is 3.6933, and its Born charges differ from the first run's by at most 0.019 e. Our DFT code warns that this run's mesh is coarse for a field.

The mean of ε∞ is 4.02 ± 0.02. Worked out again, it changes by 0.015 with ε∞ raised by the program's estimate of its error. With the field's response in HSE06 instead it is 3.69, which the error bar leaves out.

The mean static permittivity is 6.72 ± 0.37. Worked out again, it changes by 0.025 with every frequency raised by 0.11%, as the tests moved the first frozen mode, with its noise added in quadrature; by 0.360 with the Born charges raised by the program's estimate of their error; by 0.015 with ε∞ raised by the program's estimate of its error. In quadrature those give 0.361. With the field's response in HSE06 instead it is 6.38, which the error bar leaves out.

The error bars are numerical, and rounded up. They leave out the functional's own error, which is usually the larger, and all effects of temperature.

```
Our DFT code, r²SCAN, ε∞ and the Born charges: 24 atoms (P2_1/c at rest), 5×4×4 k-points, 500 eV, 160 s on 16 CPU threads (Intel(R) Xeon(R) Processor)
Our DFT code, HSE06, ε∞ and the Born charges: 24 atoms (P2_1/c at rest), 3×3×2 k-points, 500 eV, 7.5 min on 16 CPU threads (Intel(R) Xeon(R) Processor @ 2.30GHz)
```

## Limits

The static value is harmonic, at 0 K and fixed cell shape, and leaves out any conduction by ions or electrons.
